# Raman spectra of a single crystal: PoGeO3, polymorph S7

The nominal charges in PoGeO3 are Po +2, Ge +4 and O -2.

The modes are from r²SCAN+rVV10, and the response to a field from r²SCAN, in our DFT code.

A single crystal shows a mode's Raman tensor entry by entry. With the laser polarised along i and the analyser along j, a line's area goes as the square of the entry ij, summed over a degenerate mode's partners, times (ν₀ − ν)⁴ (n + 1)/ν, as in a powder. So turning the crystal sorts the lines by symmetry. The tensors are those calculated for the Raman spectrum, in the Cartesian axes of the relaxed cell, and are printed in its log.

The largest area is that of the mode at 95 cm⁻¹ (Bg) in the geometry yz, where the squared entry is 193.4342 Å⁴/amu. With that as 100, at 532 nm and 300 K, the areas are:

| cm⁻¹ | Symmetry | xx | yy | zz | yz | xz | xy |
| --- | --- | --- | --- | --- | --- | --- | --- |
| 44.7 | Bg | 0.0 | 0.0 | 0.0 | 1.0 | 0.0 | 0.2 |
| 63.5 | Ag | 0.9 | 34.4 | 28.7 | 0.0 | 0.3 | 0.0 |
| 65.7 | Bg | 0.0 | 0.0 | 0.0 | 0.0 | 0.0 | 0.2 |
| 95.3 | Bg | 0.0 | 0.0 | 0.0 | 100.0 | 0.0 | 2.6 |
| 122.2 | Ag | 0.1 | 22.0 | 24.4 | 0.0 | 0.0 | 0.0 |
| 123.7 | Bg | 0.0 | 0.0 | 0.0 | 1.8 | 0.0 | 0.7 |
| 179.7 | Bg | 0.0 | 0.0 | 0.0 | 0.2 | 0.0 | 0.0 |
| 198.6 | Bg | 0.0 | 0.0 | 0.0 | 0.4 | 0.0 | 0.1 |
| 216.3 | Ag | 0.2 | 0.4 | 0.5 | 0.0 | 0.2 | 0.0 |
| 223.8 | Bg | 0.0 | 0.0 | 0.0 | 0.0 | 0.0 | 0.0 |
| 235.9 | Bg | 0.0 | 0.0 | 0.0 | 0.6 | 0.0 | 0.1 |
| 257.6 | Ag | 0.0 | 0.1 | 0.3 | 0.0 | 0.0 | 0.0 |
| 281.9 | Bg | 0.0 | 0.0 | 0.0 | 0.0 | 0.0 | 0.3 |
| 286.2 | Ag | 0.2 | 0.5 | 0.9 | 0.0 | 0.0 | 0.0 |
| 342.5 | Bg | 0.0 | 0.0 | 0.0 | 3.6 | 0.0 | 0.1 |
| 373.6 | Ag | 0.0 | 1.4 | 0.4 | 0.0 | 0.0 | 0.0 |
| 389.7 | Bg | 0.0 | 0.0 | 0.0 | 0.4 | 0.0 | 0.0 |
| 417.4 | Ag | 0.6 | 0.4 | 1.1 | 0.0 | 0.0 | 0.0 |
| 442.5 | Bg | 0.0 | 0.0 | 0.0 | 0.1 | 0.0 | 0.0 |
| 454.8 | Ag | 0.1 | 0.3 | 1.4 | 0.0 | 0.0 | 0.0 |
| 455.4 | Bg | 0.0 | 0.0 | 0.0 | 0.0 | 0.0 | 0.0 |
| 531.3 | Bg | 0.0 | 0.0 | 0.0 | 1.2 | 0.0 | 0.3 |
| 531.5 | Ag | 0.0 | 0.7 | 0.1 | 0.0 | 0.0 | 0.0 |
| 582.4 | Bg | 0.0 | 0.0 | 0.0 | 0.0 | 0.0 | 0.0 |
| 596.9 | Ag | 0.0 | 0.1 | 0.0 | 0.0 | 0.0 | 0.0 |
| 606.7 | Ag | 0.0 | 0.1 | 0.4 | 0.0 | 0.1 | 0.0 |
| 611.2 | Bg | 0.0 | 0.0 | 0.0 | 0.3 | 0.0 | 0.2 |
| 664.7 | Bg | 0.0 | 0.0 | 0.0 | 0.1 | 0.0 | 0.0 |
| 684.1 | Ag | 0.0 | 0.3 | 0.3 | 0.0 | 0.1 | 0.0 |
| 757.0 | Ag | 0.1 | 0.2 | 0.1 | 0.0 | 0.0 | 0.0 |

The Raman tensors are static ones, which hold for a laser well below the crystal's electronic transitions. On its k-mesh, r²SCAN+rVV10 gives a gap of 0.91 eV and a smallest direct gap of 1.09 eV. The r²SCAN run for the field gives a gap of 0.89 eV on its own mesh. HSE06 gives 1.35 eV, on the mesh of its run in a field. The laser's 2.33 eV is above every gap calculated here, so the crystal is likely to absorb the light and scatter it resonantly.

These gaps are only a guide to where absorption starts, since semilocal functionals tend to make gaps too small, a k-mesh can miss the band edges, and excitons are left out. The modes' frequencies and symmetries don't depend on the laser, but the strengths are those of scattering far from resonance, and a spectrum measured with this laser may have different ones.

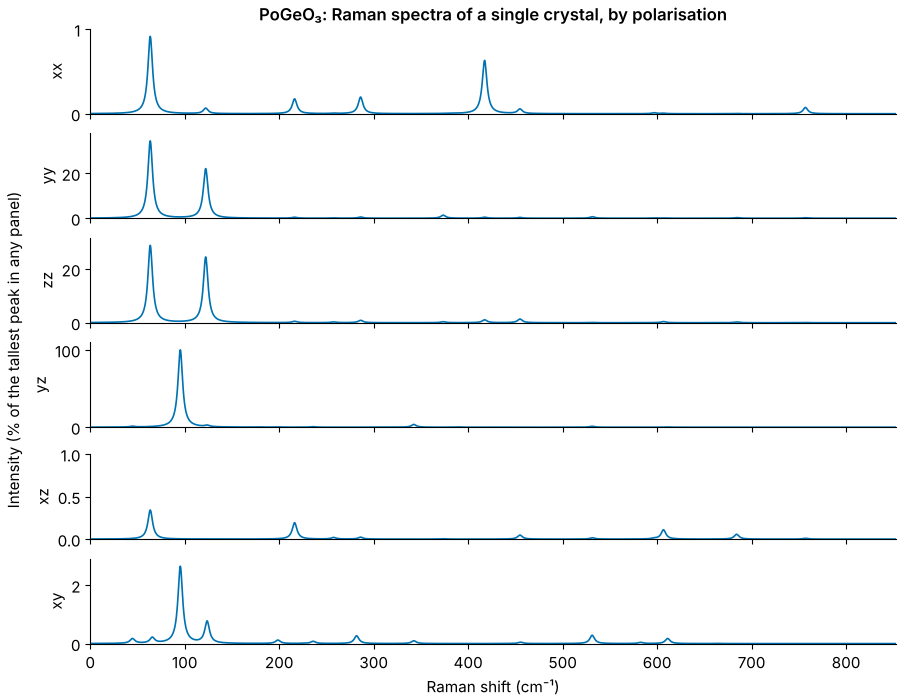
The Raman spectra of a single crystal of polymorph S7 of PoGeO3 at 532 nm and 300 K, with resonance left out. Each panel's two letters are the Cartesian axes along which the incoming and the scattered light are polarised, and each has its own scale. Lines are drawn 6 cm⁻¹ wide.
